# Valence photoemission: MgAlAt5, polymorph S5

The nominal charges in MgAlAt5 are Mg +2, Al +3 and At -1.

An X-ray ejects a valence electron from close to a nucleus, where its orbital is much as in the free atom. So the spectrum is the density of filled states, with each element's s, p, d and f parts weighted by that atomic shell's cross-section: I(E) = Σ (σ/s) × D(E), with s the share that is explained below. The weights fall at different rates as the photons harden, so two photon energies tell the orbitals apart.

The states are from r²SCAN, at a cutoff of 500 eV, on the structure that r²SCAN+rVV10 relaxed, and are repeated in LAK, a meta-GGA of another design, for an error bar. Their energies are Kohn–Sham levels, which put localised bands at too small a binding energy. Spin–orbit splitting, satellites, lifetimes and the angle of emission are left out. Spectra are broadened to 0.6 eV at half height.

A cross-section is for a whole electron, while D(E) counts only the part of each state that lies inside the atoms' spheres. So each cross-section is divided by the share of the free atom's orbital that lies inside the same sphere. That is rough where the share is small, as for a cation's empty outer shells.

Nothing bound by more than 34 eV is shown. That limit cuts through these bands, whose peaks may be missing or too low: At d in S5, At d in MgAl2At8, At d in MgAt2.

Polymorph S5 has the space group P1 and 28 atoms in its cell. Within 0.1 Å S5 has the symmetry P-1, so small splittings between sites which that makes alike may be left over from the relaxation.

For reference, MgAl2At8 and MgAt2 are relaxed in the same way and put through the same calculation. They made up the lowest mixture of competing phases at 0 K in the learned potential of the structure search. DFT may favour another mixture, so a sample that split could hold other phases, with other spectra.

The cross-sections are calculated for free atoms in their ground configurations, in the Hartree–Fock–Slater model, without relativity. For each electron of a shell l they are σ = (4π²αω/3)[l R(l − 1)² + (l + 1) R(l + 1)²]/(2l + 1), with R the radial dipole integral to the continuum. Each orbital is given the cross-section of the element's outermost shell of that kind. Where the filled s or p shell beneath is in the valence too, states within 6 eV of that deep band's peak are given the deep shell's cross-section instead. A d or f part with no such shell in the valence is mostly the neighbours' tails, and gets no weight.

| Shell | Level in the free atom (eV) | Barns per electron at 1.5 keV | Barns per electron at 6 keV | Radius set for the sphere (Å) | Share inside it |
| --- | --- | --- | --- | --- | --- |
| Mg 3s | -6.9 | 190 | 5.1 | 1.41 | 0.42 |
| Mg 3p | -3.6 | 13.9 | 0.0991 | 1.41 | 0.15 |
| Al 3s | -10.1 | 357 | 10.2 | 1.21 | 0.498 |
| Al 3p | -4.9 | 43.9 | 0.338 | 1.21 | 0.254 |
| At 6s | -18.3 | 850 | 66.3 | 1.45 | 0.821 |
| At 6p | -9.5 | 620 | 46 | 1.45 | 0.634 |
| At 5d | -52.3 | 5200 | 221 | 1.45 | 0.998 |

## MgAlAt5, polymorph S5

In r²SCAN, on a 4×3×2 mesh, the highest filled level is at 1.1684 eV. The settings and the last cycles are below, and then, as a sample of VASP's projections, those of the highest filled band at the first k-point. The atoms are 4 Mg, 4 Al, 20 At, in that order.

```
ENCUT = 500
ISMEAR = 0
SIGMA = 0.03
METAGGA = R2SCAN
LORBIT = 1
RWIGS = 1.41 1.21 1.45

       N       E                     dE             d eps       ncg     rms          rms(c)
DAV:   8    -0.125927330834E+04    0.84282E-04   -0.21899E-04  6912   0.159E-01    0.148E-01
DAV:   9    -0.125927331129E+04   -0.29503E-05   -0.44377E-05  4032   0.597E-02
   1 F= -.12592733E+04 E0= -.12592733E+04  d E =-.833447E-11

band   180 # energy    1.16844169 # occ.  2.00000000
ion      s     py     pz     px    dxy    dyz    dz2    dxz  x2-y2  fy3x2   fxyz   fyz2    fz3   fxz2   fzx2    fx3    tot
    1  0.000  0.000  0.000  0.000  0.000  0.000  0.000  0.000  0.000  0.000  0.000  0.000  0.000  0.000  0.000  0.000  0.000
    2  0.000  0.000  0.000  0.000  0.000  0.000  0.000  0.000  0.000  0.000  0.000  0.000  0.000  0.000  0.000  0.000  0.000
    3  0.000  0.000  0.000  0.000  0.000  0.000  0.000  0.000  0.000  0.000  0.000  0.000  0.000  0.000  0.000  0.000  0.000
    4  0.000  0.000  0.000  0.000  0.000  0.000  0.000  0.000  0.000  0.000  0.000  0.000  0.000  0.000  0.000  0.000  0.000
    5  0.000  0.000  0.000  0.002  0.000  0.000  0.000  0.001  0.000  0.000  0.000  0.000  0.000  0.000  0.000  0.000  0.004
    6  0.000  0.000  0.000  0.002  0.000  0.000  0.000  0.001  0.000  0.000  0.000  0.000  0.000  0.000  0.000  0.000  0.004
    7  0.000  0.000  0.000  0.002  0.000  0.000  0.000  0.001  0.000  0.000  0.000  0.000  0.000  0.000  0.000  0.000  0.004
    8  0.000  0.000  0.000  0.002  0.000  0.000  0.000  0.001  0.000  0.000  0.000  0.000  0.000  0.000  0.000  0.000  0.004
    9  0.000  0.000  0.000  0.145  0.000  0.000  0.000  0.000  0.000  0.000  0.000  0.000  0.000  0.000  0.000  0.000  0.146
   10  0.000  0.000  0.000  0.002  0.000  0.000  0.000  0.000  0.000  0.000  0.000  0.000  0.000  0.000  0.000  0.000  0.002
   11  0.000  0.000  0.000  0.000  0.000  0.000  0.000  0.000  0.000  0.000  0.000  0.000  0.000  0.000  0.000  0.000  0.000
   12  0.000  0.000  0.000  0.000  0.000  0.000  0.000  0.000  0.000  0.000  0.000  0.000  0.000  0.000  0.000  0.000  0.000
   13  0.000  0.000  0.000  0.002  0.000  0.000  0.000  0.000  0.000  0.000  0.000  0.000  0.000  0.000  0.000  0.000  0.002
   14  0.000  0.000  0.000  0.000  0.000  0.000  0.000  0.000  0.000  0.000  0.000  0.000  0.000  0.000  0.000  0.000  0.000
   15  0.000  0.000  0.000  0.147  0.000  0.000  0.000  0.000  0.000  0.000  0.000  0.000  0.000  0.000  0.000  0.000  0.147
   16  0.000  0.000  0.000  0.004  0.000  0.000  0.000  0.000  0.000  0.000  0.000  0.000  0.000  0.000  0.000  0.000  0.004
   17  0.000  0.000  0.000  0.002  0.000  0.000  0.000  0.000  0.000  0.000  0.000  0.000  0.000  0.000  0.000  0.000  0.002
   18  0.000  0.000  0.000  0.000  0.000  0.000  0.000  0.000  0.000  0.000  0.000  0.000  0.000  0.000  0.000  0.000  0.000
   19  0.000  0.000  0.000  0.146  0.000  0.000  0.000  0.000  0.000  0.000  0.000  0.000  0.000  0.000  0.000  0.000  0.147
   20  0.000  0.000  0.000  0.004  0.000  0.000  0.000  0.000  0.000  0.000  0.000  0.000  0.000  0.000  0.000  0.000  0.004
   21  0.000  0.000  0.000  0.000  0.000  0.000  0.000  0.000  0.000  0.000  0.000  0.000  0.000  0.000  0.000  0.000  0.000
   22  0.000  0.000  0.000  0.000  0.000  0.000  0.000  0.000  0.000  0.000  0.000  0.000  0.000  0.000  0.000  0.000  0.000
   23  0.000  0.000  0.000  0.004  0.000  0.000  0.000  0.000  0.000  0.000  0.000  0.000  0.000  0.000  0.000  0.000  0.004
   24  0.000  0.000  0.000  0.000  0.000  0.000  0.000  0.000  0.000  0.000  0.000  0.000  0.000  0.000  0.000  0.000  0.000
   25  0.000  0.000  0.000  0.147  0.000  0.000  0.000  0.000  0.000  0.000  0.000  0.000  0.000  0.000  0.000  0.000  0.147
   26  0.000  0.000  0.000  0.002  0.000  0.000  0.000  0.000  0.000  0.000  0.000  0.000  0.000  0.000  0.000  0.000  0.002
   27  0.000  0.000  0.000  0.004  0.000  0.000  0.000  0.000  0.000  0.000  0.000  0.000  0.000  0.000  0.000  0.000  0.004
   28  0.000  0.000  0.000  0.000  0.000  0.000  0.000  0.000  0.000  0.000  0.000  0.000  0.000  0.000  0.000  0.000  0.000
tot    0.000  0.001  0.002  0.618  0.000  0.000  0.000  0.006  0.001  0.000  0.000  0.000  0.000  0.002  0.000  0.000  0.630
```

In LAK, on a 4×3×2 mesh, the highest filled level is at 1.4885 eV. The settings and the last cycles are below, and then, as a sample of VASP's projections, those of the highest filled band at the first k-point. The atoms are 4 Mg, 4 Al, 20 At, in that order.

```
ENCUT = 500
ISMEAR = 0
SIGMA = 0.03
METAGGA = LAK
LORBIT = 1
RWIGS = 1.41 1.21 1.45

       N       E                     dE             d eps       ncg     rms          rms(c)
DAV:   9     0.108057451657E+04   -0.45060E-04   -0.30008E-04  7104   0.117E-01    0.147E-01
DAV:  10     0.108057450263E+04   -0.13946E-04   -0.80122E-05  4544   0.703E-02
   1 F= 0.10805745E+04 E0= 0.10805745E+04  d E =-.218007E-22

band   180 # energy    1.48849725 # occ.  2.00000000
ion      s     py     pz     px    dxy    dyz    dz2    dxz  x2-y2  fy3x2   fxyz   fyz2    fz3   fxz2   fzx2    fx3    tot
    1  0.000  0.000  0.000  0.000  0.000  0.000  0.000  0.000  0.000  0.000  0.000  0.000  0.000  0.000  0.000  0.000  0.000
    2  0.000  0.000  0.000  0.000  0.000  0.000  0.000  0.000  0.000  0.000  0.000  0.000  0.000  0.000  0.000  0.000  0.000
    3  0.000  0.000  0.000  0.000  0.000  0.000  0.000  0.000  0.000  0.000  0.000  0.000  0.000  0.000  0.000  0.000  0.000
    4  0.000  0.000  0.000  0.000  0.000  0.000  0.000  0.000  0.000  0.000  0.000  0.000  0.000  0.000  0.000  0.000  0.000
    5  0.000  0.000  0.000  0.002  0.000  0.000  0.000  0.001  0.000  0.000  0.000  0.000  0.000  0.000  0.000  0.000  0.004
    6  0.000  0.000  0.000  0.002  0.000  0.000  0.000  0.001  0.000  0.000  0.000  0.000  0.000  0.000  0.000  0.000  0.004
    7  0.000  0.000  0.000  0.002  0.000  0.000  0.000  0.001  0.000  0.000  0.000  0.000  0.000  0.000  0.000  0.000  0.004
    8  0.000  0.000  0.000  0.002  0.000  0.000  0.000  0.001  0.000  0.000  0.000  0.000  0.000  0.000  0.000  0.000  0.004
    9  0.000  0.000  0.000  0.144  0.000  0.000  0.000  0.000  0.000  0.000  0.000  0.000  0.000  0.000  0.000  0.000  0.145
   10  0.000  0.000  0.000  0.003  0.000  0.000  0.000  0.000  0.000  0.000  0.000  0.000  0.000  0.000  0.000  0.000  0.003
   11  0.000  0.000  0.000  0.000  0.000  0.000  0.000  0.000  0.000  0.000  0.000  0.000  0.000  0.000  0.000  0.000  0.000
   12  0.000  0.000  0.000  0.000  0.000  0.000  0.000  0.000  0.000  0.000  0.000  0.000  0.000  0.000  0.000  0.000  0.000
   13  0.000  0.000  0.000  0.003  0.000  0.000  0.000  0.000  0.000  0.000  0.000  0.000  0.000  0.000  0.000  0.000  0.003
   14  0.000  0.000  0.000  0.000  0.000  0.000  0.000  0.000  0.000  0.000  0.000  0.000  0.000  0.000  0.000  0.000  0.000
   15  0.000  0.000  0.000  0.145  0.000  0.000  0.000  0.000  0.000  0.000  0.000  0.000  0.000  0.000  0.000  0.000  0.146
   16  0.000  0.000  0.000  0.004  0.000  0.000  0.000  0.000  0.000  0.000  0.000  0.000  0.000  0.000  0.000  0.000  0.005
   17  0.000  0.000  0.000  0.003  0.000  0.000  0.000  0.000  0.000  0.000  0.000  0.000  0.000  0.000  0.000  0.000  0.003
   18  0.000  0.000  0.000  0.000  0.000  0.000  0.000  0.000  0.000  0.000  0.000  0.000  0.000  0.000  0.000  0.000  0.000
   19  0.000  0.000  0.000  0.145  0.000  0.000  0.000  0.000  0.000  0.000  0.000  0.000  0.000  0.000  0.000  0.000  0.145
   20  0.000  0.000  0.000  0.004  0.000  0.000  0.000  0.000  0.000  0.000  0.000  0.000  0.000  0.000  0.000  0.000  0.005
   21  0.000  0.000  0.000  0.000  0.000  0.000  0.000  0.000  0.000  0.000  0.000  0.000  0.000  0.000  0.000  0.000  0.000
   22  0.000  0.000  0.000  0.000  0.000  0.000  0.000  0.000  0.000  0.000  0.000  0.000  0.000  0.000  0.000  0.000  0.000
   23  0.000  0.000  0.000  0.004  0.000  0.000  0.000  0.000  0.000  0.000  0.000  0.000  0.000  0.000  0.000  0.000  0.005
   24  0.000  0.000  0.000  0.000  0.000  0.000  0.000  0.000  0.000  0.000  0.000  0.000  0.000  0.000  0.000  0.000  0.000
   25  0.000  0.000  0.000  0.145  0.000  0.000  0.000  0.000  0.000  0.000  0.000  0.000  0.000  0.000  0.000  0.000  0.146
   26  0.000  0.000  0.000  0.003  0.000  0.000  0.000  0.000  0.000  0.000  0.000  0.000  0.000  0.000  0.000  0.000  0.003
   27  0.000  0.000  0.000  0.004  0.000  0.000  0.000  0.000  0.000  0.000  0.000  0.000  0.000  0.000  0.000  0.000  0.005
   28  0.000  0.000  0.000  0.000  0.000  0.000  0.000  0.000  0.000  0.000  0.000  0.000  0.000  0.000  0.000  0.000  0.000
tot    0.000  0.001  0.002  0.615  0.000  0.000  0.000  0.006  0.001  0.000  0.000  0.000  0.000  0.002  0.000  0.000  0.627
```

The filled states of r²SCAN, per eV and atom, summed from VASP's projections with a Gaussian of standard deviation 0.15 eV, and the two spectra in barns per eV and atom, are below. Rows with next to no filled states are left out.

| Binding energy (eV) | Mg s | Mg p | Mg d | Al s | Al p | Al d | At s | At p | At d | At 1.5 keV | At 6 keV |
| --- | --- | --- | --- | --- | --- | --- | --- | --- | --- | --- | --- |
| -0.2 | 0.000 | 0.000 | 0.000 | 0.000 | 0.000 | 0.000 | 0.000 | 0.010 | 0.000 | 29 | 2.15 |
| 0.0 | 0.000 | 0.000 | 0.000 | 0.000 | 0.001 | 0.001 | 0.000 | 0.065 | 0.000 | 76.1 | 5.65 |
| 0.2 | 0.000 | 0.000 | 0.000 | 0.000 | 0.001 | 0.001 | 0.000 | 0.145 | 0.000 | 143 | 10.6 |
| 0.4 | 0.000 | 0.000 | 0.000 | 0.000 | 0.001 | 0.002 | 0.000 | 0.225 | 0.000 | 222 | 16.5 |
| 0.6 | 0.000 | 0.001 | 0.000 | 0.000 | 0.001 | 0.003 | 0.000 | 0.285 | 0.001 | 326 | 24.1 |
| 0.8 | 0.000 | 0.002 | 0.001 | 0.001 | 0.002 | 0.003 | 0.001 | 0.470 | 0.001 | 472 | 35 |
| 1.0 | 0.000 | 0.004 | 0.004 | 0.001 | 0.003 | 0.004 | 0.001 | 0.684 | 0.001 | 628 | 46.5 |
| 1.2 | 0.000 | 0.005 | 0.007 | 0.001 | 0.005 | 0.004 | 0.002 | 0.781 | 0.001 | 734 | 54.3 |
| 1.4 | 0.001 | 0.007 | 0.010 | 0.002 | 0.006 | 0.003 | 0.003 | 0.826 | 0.001 | 767 | 56.8 |
| 1.6 | 0.001 | 0.010 | 0.010 | 0.001 | 0.006 | 0.003 | 0.003 | 0.765 | 0.002 | 730 | 54 |
| 1.8 | 0.002 | 0.012 | 0.008 | 0.001 | 0.007 | 0.003 | 0.003 | 0.654 | 0.002 | 652 | 48.2 |
| 2.0 | 0.002 | 0.014 | 0.005 | 0.001 | 0.008 | 0.003 | 0.003 | 0.557 | 0.002 | 576 | 42.5 |
| 2.2 | 0.002 | 0.016 | 0.002 | 0.001 | 0.011 | 0.004 | 0.004 | 0.508 | 0.002 | 536 | 39.5 |
| 2.4 | 0.002 | 0.019 | 0.002 | 0.001 | 0.019 | 0.004 | 0.005 | 0.540 | 0.002 | 528 | 38.8 |
| 2.6 | 0.002 | 0.017 | 0.002 | 0.002 | 0.032 | 0.004 | 0.005 | 0.535 | 0.003 | 513 | 37.6 |
| 2.8 | 0.003 | 0.014 | 0.001 | 0.001 | 0.035 | 0.003 | 0.004 | 0.473 | 0.003 | 471 | 34.4 |
| 3.0 | 0.003 | 0.013 | 0.001 | 0.002 | 0.032 | 0.003 | 0.004 | 0.408 | 0.003 | 414 | 30.2 |
| 3.2 | 0.002 | 0.008 | 0.001 | 0.003 | 0.031 | 0.002 | 0.004 | 0.333 | 0.002 | 371 | 27 |
| 3.4 | 0.002 | 0.010 | 0.001 | 0.004 | 0.030 | 0.002 | 0.004 | 0.335 | 0.002 | 365 | 26.5 |
| 3.6 | 0.003 | 0.016 | 0.001 | 0.005 | 0.034 | 0.002 | 0.005 | 0.405 | 0.002 | 371 | 26.9 |
| 3.8 | 0.009 | 0.014 | 0.001 | 0.004 | 0.029 | 0.002 | 0.005 | 0.359 | 0.002 | 343 | 24.7 |
| 4.0 | 0.040 | 0.006 | 0.001 | 0.001 | 0.010 | 0.000 | 0.008 | 0.236 | 0.001 | 285 | 20.2 |
| 4.2 | 0.065 | 0.002 | 0.001 | 0.000 | 0.002 | 0.000 | 0.009 | 0.215 | 0.002 | 219 | 15.2 |
| 4.4 | 0.039 | 0.000 | 0.001 | 0.000 | 0.000 | 0.000 | 0.003 | 0.119 | 0.001 | 140 | 9.62 |
| 4.6 | 0.010 | 0.000 | 0.000 | 0.000 | 0.000 | 0.000 | 0.001 | 0.032 | 0.000 | 64.8 | 4.43 |
| 4.8 | 0.001 | 0.000 | 0.000 | 0.000 | 0.000 | 0.000 | 0.000 | 0.004 | 0.000 | 23.6 | 1.58 |
| 5.0 | 0.000 | 0.000 | 0.000 | 0.001 | 0.000 | 0.000 | 0.000 | 0.002 | 0.000 | 22.9 | 1.4 |
| 5.2 | 0.000 | 0.000 | 0.000 | 0.018 | 0.000 | 0.000 | 0.004 | 0.023 | 0.001 | 56.5 | 3.39 |
| 5.4 | 0.000 | 0.000 | 0.000 | 0.056 | 0.000 | 0.000 | 0.012 | 0.074 | 0.002 | 105 | 6.28 |
| 5.6 | 0.000 | 0.000 | 0.000 | 0.068 | 0.001 | 0.000 | 0.013 | 0.091 | 0.002 | 138 | 8.25 |
| 5.8 | 0.000 | 0.000 | 0.000 | 0.073 | 0.002 | 0.000 | 0.011 | 0.098 | 0.003 | 141 | 8.38 |
| 6.0 | 0.000 | 0.000 | 0.000 | 0.062 | 0.002 | 0.000 | 0.008 | 0.083 | 0.003 | 109 | 6.48 |
| 6.2 | 0.000 | 0.000 | 0.000 | 0.017 | 0.000 | 0.000 | 0.002 | 0.023 | 0.001 | 57.5 | 3.41 |
| 6.4 | 0.000 | 0.000 | 0.000 | 0.001 | 0.000 | 0.000 | 0.000 | 0.001 | 0.000 | 18.7 | 1.11 |
| 13.8 | 0.000 | 0.000 | 0.000 | 0.000 | 0.000 | 0.000 | 0.014 | 0.000 | 0.000 | 98.5 | 7.66 |
| 14.0 | 0.000 | 0.000 | 0.000 | 0.001 | 0.001 | 0.000 | 0.200 | 0.000 | 0.000 | 295 | 22.9 |
| 14.2 | 0.000 | 0.000 | 0.000 | 0.003 | 0.004 | 0.001 | 0.611 | 0.001 | 0.000 | 578 | 45 |
| 14.4 | 0.000 | 0.000 | 0.000 | 0.005 | 0.004 | 0.001 | 0.808 | 0.001 | 0.000 | 854 | 66.5 |
| 14.6 | 0.000 | 0.002 | 0.001 | 0.004 | 0.003 | 0.001 | 1.167 | 0.001 | 0.000 | 1010 | 79 |
| 14.8 | 0.002 | 0.004 | 0.002 | 0.001 | 0.001 | 0.000 | 1.074 | 0.001 | 0.000 | 933 | 72.7 |
| 15.0 | 0.003 | 0.002 | 0.000 | 0.000 | 0.000 | 0.000 | 0.520 | 0.000 | 0.000 | 679 | 52.9 |
| 15.2 | 0.002 | 0.000 | 0.000 | 0.001 | 0.001 | 0.000 | 0.363 | 0.000 | 0.000 | 498 | 38.8 |
| 15.4 | 0.000 | 0.000 | 0.000 | 0.003 | 0.002 | 0.001 | 0.504 | 0.001 | 0.000 | 426 | 33.1 |
| 15.6 | 0.000 | 0.000 | 0.000 | 0.004 | 0.001 | 0.000 | 0.349 | 0.001 | 0.000 | 312 | 24.2 |
| 15.8 | 0.000 | 0.000 | 0.000 | 0.001 | 0.000 | 0.000 | 0.071 | 0.000 | 0.000 | 151 | 11.7 |
| 16.0 | 0.000 | 0.000 | 0.000 | 0.000 | 0.000 | 0.000 | 0.003 | 0.000 | 0.000 | 43.8 | 3.4 |

The peaks at 1.5 keV are below. A peak's place in LAK is the energy that has the same share of the electrons above it.

| Phase | Binding energy (eV) | In LAK (eV) | Height (b/eV per atom) | Made of |
| --- | --- | --- | --- | --- |
| S5 | 1.4 ± <0.1 | 1.4 | 767 | At p 99% |
| S5 | 5.7 ± 0.1 | 5.8 | 144 | At p 60%, Al s 33% |
| S5 | 14.6 ± 0.3 | 14.9 | 1010 | At s 100% |

## MgAl2At8, a competing phase

In r²SCAN, on a 4×3×3 mesh, the highest filled level is at 0.4759 eV. The settings and the last cycles are below, and then, as a sample of VASP's projections, those of the highest filled band at the first k-point. The atoms are 2 Mg, 4 Al, 16 At, in that order.

```
ENCUT = 500
ISMEAR = 0
SIGMA = 0.03
METAGGA = R2SCAN
LORBIT = 1
RWIGS = 1.41 1.21 1.45

       N       E                     dE             d eps       ncg     rms          rms(c)
DAV:   6    -0.100646446129E+04   -0.21251E-04   -0.47216E-04  9376   0.191E-01    0.696E-02
DAV:   7    -0.100646446460E+04   -0.33123E-05   -0.38057E-05  4228   0.758E-02
   1 F= -.10064645E+04 E0= -.10064645E+04  d E =-.932708E-24

band   144 # energy    0.47587372 # occ.  2.00000000
ion      s     py     pz     px    dxy    dyz    dz2    dxz  x2-y2  fy3x2   fxyz   fyz2    fz3   fxz2   fzx2    fx3    tot
    1  0.000  0.001  0.000  0.000  0.000  0.000  0.000  0.000  0.000  0.000  0.000  0.000  0.000  0.000  0.000  0.000  0.002
    2  0.000  0.001  0.000  0.000  0.000  0.000  0.000  0.000  0.000  0.000  0.000  0.000  0.000  0.000  0.000  0.000  0.002
    3  0.000  0.000  0.000  0.000  0.000  0.000  0.001  0.000  0.001  0.000  0.000  0.000  0.000  0.000  0.000  0.000  0.002
    4  0.000  0.000  0.000  0.000  0.000  0.000  0.001  0.000  0.001  0.000  0.000  0.000  0.000  0.000  0.000  0.000  0.002
    5  0.000  0.000  0.000  0.000  0.000  0.000  0.001  0.000  0.001  0.000  0.000  0.000  0.000  0.000  0.000  0.000  0.002
    6  0.000  0.000  0.000  0.000  0.000  0.000  0.001  0.000  0.001  0.000  0.000  0.000  0.000  0.000  0.000  0.000  0.002
    7  0.000  0.045  0.004  0.005  0.000  0.000  0.000  0.000  0.000  0.000  0.000  0.000  0.000  0.000  0.000  0.000  0.054
    8  0.000  0.049  0.002  0.005  0.000  0.000  0.000  0.000  0.000  0.000  0.000  0.000  0.000  0.000  0.000  0.000  0.056
    9  0.000  0.048  0.002  0.006  0.000  0.000  0.000  0.000  0.000  0.000  0.000  0.000  0.000  0.000  0.000  0.000  0.056
   10  0.000  0.042  0.003  0.003  0.000  0.000  0.000  0.000  0.000  0.000  0.000  0.000  0.000  0.000  0.000  0.000  0.049
   11  0.000  0.023  0.004  0.000  0.000  0.000  0.000  0.000  0.000  0.000  0.000  0.000  0.000  0.000  0.000  0.000  0.027
   12  0.000  0.021  0.004  0.000  0.000  0.000  0.000  0.000  0.000  0.000  0.000  0.000  0.000  0.000  0.000  0.000  0.026
   13  0.000  0.022  0.004  0.000  0.000  0.000  0.000  0.000  0.000  0.000  0.000  0.000  0.000  0.000  0.000  0.000  0.026
   14  0.000  0.025  0.004  0.001  0.000  0.000  0.000  0.000  0.000  0.000  0.000  0.000  0.000  0.000  0.000  0.000  0.030
   15  0.000  0.016  0.002  0.000  0.000  0.000  0.000  0.000  0.000  0.000  0.000  0.000  0.000  0.000  0.000  0.000  0.017
   16  0.000  0.015  0.002  0.000  0.000  0.000  0.000  0.000  0.000  0.000  0.000  0.000  0.000  0.000  0.000  0.000  0.017
   17  0.000  0.015  0.002  0.000  0.000  0.000  0.000  0.000  0.000  0.000  0.000  0.000  0.000  0.000  0.000  0.000  0.017
   18  0.000  0.016  0.002  0.000  0.000  0.000  0.000  0.000  0.000  0.000  0.000  0.000  0.000  0.000  0.000  0.000  0.017
   19  0.000  0.048  0.006  0.002  0.000  0.000  0.000  0.000  0.000  0.000  0.000  0.000  0.000  0.000  0.000  0.000  0.056
   20  0.000  0.050  0.006  0.004  0.000  0.000  0.000  0.000  0.000  0.000  0.000  0.000  0.000  0.000  0.000  0.000  0.060
   21  0.000  0.049  0.006  0.003  0.000  0.000  0.000  0.000  0.000  0.000  0.000  0.000  0.000  0.000  0.000  0.000  0.058
   22  0.000  0.048  0.006  0.003  0.000  0.000  0.000  0.000  0.000  0.000  0.000  0.000  0.000  0.000  0.000  0.000  0.057
tot    0.001  0.533  0.058  0.032  0.001  0.002  0.004  0.000  0.003  0.001  0.000  0.000  0.000  0.000  0.000  0.000  0.636
```

In LAK, on a 4×3×3 mesh, the highest filled level is at 0.7823 eV. The settings and the last cycles are below, and then, as a sample of VASP's projections, those of the highest filled band at the first k-point. The atoms are 2 Mg, 4 Al, 16 At, in that order.

```
ENCUT = 500
ISMEAR = 0
SIGMA = 0.03
METAGGA = LAK
LORBIT = 1
RWIGS = 1.41 1.21 1.45

       N       E                     dE             d eps       ncg     rms          rms(c)
DAV:   8     0.864277927188E+03   -0.13470E-03   -0.21163E-04  7888   0.958E-02    0.129E-01
DAV:   9     0.864277919284E+03   -0.79040E-05   -0.10088E-04  5024   0.833E-02
   1 F= 0.86427792E+03 E0= 0.86427792E+03  d E =-.624465E-15

band   144 # energy    0.78228596 # occ.  2.00000000
ion      s     py     pz     px    dxy    dyz    dz2    dxz  x2-y2  fy3x2   fxyz   fyz2    fz3   fxz2   fzx2    fx3    tot
    1  0.000  0.001  0.001  0.000  0.000  0.000  0.000  0.000  0.000  0.000  0.000  0.000  0.000  0.000  0.000  0.000  0.002
    2  0.000  0.001  0.001  0.000  0.000  0.000  0.000  0.000  0.000  0.000  0.000  0.000  0.000  0.000  0.000  0.000  0.002
    3  0.000  0.000  0.000  0.000  0.000  0.001  0.001  0.000  0.001  0.000  0.000  0.000  0.000  0.000  0.000  0.000  0.002
    4  0.000  0.000  0.000  0.000  0.000  0.000  0.001  0.000  0.001  0.000  0.000  0.000  0.000  0.000  0.000  0.000  0.002
    5  0.000  0.000  0.000  0.000  0.000  0.000  0.001  0.000  0.001  0.000  0.000  0.000  0.000  0.000  0.000  0.000  0.002
    6  0.000  0.000  0.000  0.000  0.000  0.001  0.001  0.000  0.001  0.000  0.000  0.000  0.000  0.000  0.000  0.000  0.002
    7  0.000  0.043  0.004  0.005  0.000  0.000  0.000  0.000  0.000  0.000  0.000  0.000  0.000  0.000  0.000  0.000  0.052
    8  0.000  0.046  0.003  0.004  0.000  0.000  0.000  0.000  0.000  0.000  0.000  0.000  0.000  0.000  0.000  0.000  0.053
    9  0.000  0.045  0.003  0.005  0.000  0.000  0.000  0.000  0.000  0.000  0.000  0.000  0.000  0.000  0.000  0.000  0.053
   10  0.000  0.041  0.003  0.003  0.000  0.000  0.000  0.000  0.000  0.000  0.000  0.000  0.000  0.000  0.000  0.000  0.048
   11  0.000  0.024  0.004  0.000  0.000  0.000  0.000  0.000  0.000  0.000  0.000  0.000  0.000  0.000  0.000  0.000  0.028
   12  0.000  0.022  0.004  0.000  0.000  0.000  0.000  0.000  0.000  0.000  0.000  0.000  0.000  0.000  0.000  0.000  0.027
   13  0.000  0.023  0.004  0.000  0.000  0.000  0.000  0.000  0.000  0.000  0.000  0.000  0.000  0.000  0.000  0.000  0.027
   14  0.000  0.025  0.004  0.001  0.000  0.000  0.000  0.000  0.000  0.000  0.000  0.000  0.000  0.000  0.000  0.000  0.031
   15  0.000  0.015  0.002  0.000  0.000  0.000  0.000  0.000  0.000  0.000  0.000  0.000  0.000  0.000  0.000  0.000  0.017
   16  0.000  0.015  0.002  0.000  0.000  0.000  0.000  0.000  0.000  0.000  0.000  0.000  0.000  0.000  0.000  0.000  0.017
   17  0.000  0.015  0.002  0.000  0.000  0.000  0.000  0.000  0.000  0.000  0.000  0.000  0.000  0.000  0.000  0.000  0.017
   18  0.000  0.015  0.002  0.000  0.000  0.000  0.000  0.000  0.000  0.000  0.000  0.000  0.000  0.000  0.000  0.000  0.017
   19  0.000  0.048  0.006  0.002  0.000  0.000  0.000  0.000  0.000  0.000  0.000  0.000  0.000  0.000  0.000  0.000  0.057
   20  0.000  0.050  0.006  0.004  0.000  0.000  0.000  0.000  0.000  0.000  0.000  0.000  0.000  0.000  0.000  0.000  0.060
   21  0.000  0.049  0.006  0.003  0.000  0.000  0.000  0.000  0.000  0.000  0.000  0.000  0.000  0.000  0.000  0.000  0.058
   22  0.000  0.048  0.006  0.003  0.000  0.000  0.000  0.000  0.000  0.000  0.000  0.000  0.000  0.000  0.000  0.000  0.057
tot    0.001  0.527  0.063  0.031  0.001  0.002  0.004  0.000  0.003  0.001  0.000  0.001  0.000  0.000  0.000  0.000  0.634
```

The filled states of r²SCAN, per eV and atom, summed from VASP's projections with a Gaussian of standard deviation 0.15 eV, and the two spectra in barns per eV and atom, are below. Rows with next to no filled states are left out.

| Binding energy (eV) | Mg s | Mg p | Mg d | Al s | Al p | Al d | At s | At p | At d | At 1.5 keV | At 6 keV |
| --- | --- | --- | --- | --- | --- | --- | --- | --- | --- | --- | --- |
| -0.4 | 0.000 | 0.000 | 0.000 | 0.000 | 0.000 | 0.000 | 0.000 | 0.001 | 0.000 | 29.2 | 2.17 |
| -0.2 | 0.000 | 0.000 | 0.000 | 0.000 | 0.000 | 0.000 | 0.000 | 0.032 | 0.000 | 132 | 9.79 |
| 0.0 | 0.000 | 0.001 | 0.001 | 0.000 | 0.001 | 0.002 | 0.000 | 0.292 | 0.000 | 362 | 26.8 |
| 0.2 | 0.001 | 0.002 | 0.002 | 0.001 | 0.002 | 0.005 | 0.001 | 0.784 | 0.001 | 635 | 47.1 |
| 0.4 | 0.001 | 0.003 | 0.003 | 0.001 | 0.004 | 0.006 | 0.002 | 0.913 | 0.002 | 785 | 58.2 |
| 0.6 | 0.001 | 0.003 | 0.003 | 0.001 | 0.004 | 0.006 | 0.002 | 0.780 | 0.002 | 793 | 58.8 |
| 0.8 | 0.001 | 0.004 | 0.005 | 0.001 | 0.005 | 0.005 | 0.003 | 0.777 | 0.002 | 760 | 56.3 |
| 1.0 | 0.001 | 0.006 | 0.006 | 0.002 | 0.008 | 0.006 | 0.003 | 0.759 | 0.002 | 712 | 52.7 |
| 1.2 | 0.001 | 0.006 | 0.004 | 0.001 | 0.010 | 0.005 | 0.003 | 0.636 | 0.002 | 639 | 47.2 |
| 1.4 | 0.001 | 0.008 | 0.003 | 0.001 | 0.013 | 0.005 | 0.004 | 0.540 | 0.002 | 574 | 42.4 |
| 1.6 | 0.001 | 0.010 | 0.002 | 0.001 | 0.018 | 0.006 | 0.004 | 0.541 | 0.002 | 548 | 40.4 |
| 1.8 | 0.002 | 0.010 | 0.002 | 0.002 | 0.022 | 0.006 | 0.005 | 0.554 | 0.002 | 541 | 39.8 |
| 2.0 | 0.003 | 0.010 | 0.002 | 0.002 | 0.030 | 0.006 | 0.005 | 0.537 | 0.003 | 523 | 38.4 |
| 2.2 | 0.002 | 0.008 | 0.001 | 0.001 | 0.039 | 0.005 | 0.005 | 0.484 | 0.003 | 489 | 35.7 |
| 2.4 | 0.002 | 0.007 | 0.001 | 0.002 | 0.044 | 0.003 | 0.005 | 0.429 | 0.003 | 459 | 33.4 |
| 2.6 | 0.002 | 0.007 | 0.001 | 0.002 | 0.049 | 0.003 | 0.005 | 0.446 | 0.003 | 442 | 32.2 |
| 2.8 | 0.003 | 0.008 | 0.001 | 0.002 | 0.048 | 0.002 | 0.005 | 0.431 | 0.003 | 416 | 30.2 |
| 3.0 | 0.002 | 0.009 | 0.001 | 0.001 | 0.041 | 0.002 | 0.004 | 0.368 | 0.002 | 361 | 26.2 |
| 3.2 | 0.003 | 0.010 | 0.000 | 0.001 | 0.032 | 0.001 | 0.003 | 0.287 | 0.002 | 279 | 20.1 |
| 3.4 | 0.011 | 0.004 | 0.000 | 0.001 | 0.014 | 0.001 | 0.003 | 0.150 | 0.001 | 197 | 14 |
| 3.6 | 0.030 | 0.001 | 0.000 | 0.001 | 0.006 | 0.001 | 0.004 | 0.115 | 0.001 | 146 | 10.2 |
| 3.8 | 0.033 | 0.000 | 0.000 | 0.001 | 0.006 | 0.000 | 0.005 | 0.120 | 0.001 | 113 | 7.77 |
| 4.0 | 0.015 | 0.000 | 0.000 | 0.000 | 0.003 | 0.000 | 0.002 | 0.055 | 0.000 | 69.7 | 4.78 |
| 4.2 | 0.002 | 0.000 | 0.000 | 0.000 | 0.001 | 0.000 | 0.000 | 0.009 | 0.000 | 29.3 | 2 |
| 4.4 | 0.000 | 0.000 | 0.000 | 0.000 | 0.000 | 0.000 | 0.000 | 0.000 | 0.000 | 15.1 | 0.96 |
| 4.6 | 0.000 | 0.000 | 0.000 | 0.002 | 0.000 | 0.000 | 0.000 | 0.003 | 0.000 | 44.2 | 2.63 |
| 4.8 | 0.000 | 0.000 | 0.000 | 0.039 | 0.000 | 0.000 | 0.007 | 0.048 | 0.001 | 133 | 7.9 |
| 5.0 | 0.001 | 0.001 | 0.000 | 0.155 | 0.000 | 0.000 | 0.028 | 0.197 | 0.006 | 234 | 13.9 |
| 5.2 | 0.001 | 0.001 | 0.000 | 0.153 | 0.000 | 0.000 | 0.026 | 0.197 | 0.006 | 234 | 13.9 |
| 5.4 | 0.000 | 0.000 | 0.000 | 0.039 | 0.000 | 0.000 | 0.006 | 0.051 | 0.001 | 134 | 7.93 |
| 5.6 | 0.000 | 0.000 | 0.000 | 0.002 | 0.000 | 0.000 | 0.000 | 0.003 | 0.000 | 43.8 | 2.6 |
| 13.4 | 0.000 | 0.000 | 0.000 | 0.000 | 0.000 | 0.000 | 0.020 | 0.000 | 0.000 | 137 | 10.7 |
| 13.6 | 0.000 | 0.000 | 0.000 | 0.001 | 0.002 | 0.001 | 0.300 | 0.000 | 0.000 | 384 | 29.9 |
| 13.8 | 0.000 | 0.000 | 0.000 | 0.003 | 0.005 | 0.001 | 0.798 | 0.001 | 0.000 | 698 | 54.3 |
| 14.0 | 0.000 | 0.000 | 0.000 | 0.002 | 0.004 | 0.001 | 0.792 | 0.001 | 0.000 | 1010 | 78.9 |
| 14.2 | 0.000 | 0.002 | 0.001 | 0.003 | 0.006 | 0.002 | 1.519 | 0.001 | 0.000 | 1270 | 98.9 |
| 14.4 | 0.001 | 0.002 | 0.001 | 0.009 | 0.005 | 0.001 | 1.453 | 0.002 | 0.000 | 1210 | 94.2 |
| 14.6 | 0.002 | 0.001 | 0.000 | 0.009 | 0.001 | 0.000 | 0.705 | 0.001 | 0.000 | 796 | 61.8 |
| 14.8 | 0.001 | 0.000 | 0.000 | 0.003 | 0.000 | 0.000 | 0.178 | 0.000 | 0.000 | 352 | 27.3 |
| 15.0 | 0.000 | 0.000 | 0.000 | 0.000 | 0.000 | 0.000 | 0.014 | 0.000 | 0.000 | 103 | 7.99 |

The peaks at 1.5 keV are below. A peak's place in LAK is the energy that has the same share of the electrons above it.

| Phase | Binding energy (eV) | In LAK (eV) | Height (b/eV per atom) | Made of |
| --- | --- | --- | --- | --- |
| MgAl2At8 | 0.5 ± <0.1 | 0.5 | 801 | At p 99% |
| MgAl2At8 | 5.1 ± 0.2 | 5.3 | 251 | At p 58%, Al s 33% |
| MgAl2At8 | 14.3 ± 0.3 | 14.6 | 1290 | At s 99% |

## MgAt2, a competing phase

In r²SCAN, on a 8×8×4 mesh, the highest filled level is at 0.7802 eV. The settings and the last cycles are below, and then, as a sample of VASP's projections, those of the highest filled band at the first k-point. The atoms are 1 Mg, 2 At, in that order.

```
ENCUT = 500
ISMEAR = 0
SIGMA = 0.03
METAGGA = R2SCAN
LORBIT = 1
RWIGS = 1.41 1.45

       N       E                     dE             d eps       ncg     rms          rms(c)
DAV:   6    -0.126663742028E+03   -0.34704E-05   -0.27753E-06  3318   0.485E-02    0.170E-03
DAV:   7    -0.126663742653E+03   -0.62462E-06   -0.15582E-06  2614   0.267E-02
   1 F= -.12666374E+03 E0= -.12666374E+03  d E =-.228072E-12

band    18 # energy    0.78015411 # occ.  2.00000000
ion      s     py     pz     px    dxy    dyz    dz2    dxz  x2-y2  fy3x2   fxyz   fyz2    fz3   fxz2   fzx2    fx3    tot
    1  0.000  0.000  0.000  0.029  0.000  0.000  0.000  0.000  0.000  0.000  0.000  0.000  0.000  0.001  0.004  0.000  0.035
    2  0.000  0.000  0.000  0.311  0.000  0.000  0.000  0.000  0.000  0.000  0.000  0.000  0.000  0.000  0.000  0.000  0.313
    3  0.000  0.000  0.000  0.311  0.000  0.000  0.000  0.000  0.000  0.000  0.000  0.000  0.000  0.000  0.000  0.000  0.313
tot    0.000  0.000  0.000  0.652  0.000  0.000  0.000  0.001  0.001  0.000  0.000  0.000  0.000  0.001  0.005  0.000  0.660
```

In LAK, on a 8×8×4 mesh, the highest filled level is at 1.0669 eV. The settings and the last cycles are below, and then, as a sample of VASP's projections, those of the highest filled band at the first k-point. The atoms are 1 Mg, 2 At, in that order.

```
ENCUT = 500
ISMEAR = 0
SIGMA = 0.03
METAGGA = LAK
LORBIT = 1
RWIGS = 1.41 1.45

       N       E                     dE             d eps       ncg     rms          rms(c)
DAV:   6     0.107891701392E+03   -0.10993E-04   -0.11315E-04  6184   0.129E-01    0.726E-03
DAV:   7     0.107891698437E+03   -0.29554E-05   -0.24990E-05  5384   0.589E-02
   1 F= 0.10789170E+03 E0= 0.10789170E+03  d E =-.528791E-31

band    18 # energy    1.06691738 # occ.  2.00000000
ion      s     py     pz     px    dxy    dyz    dz2    dxz  x2-y2  fy3x2   fxyz   fyz2    fz3   fxz2   fzx2    fx3    tot
    1  0.000  0.000  0.000  0.032  0.000  0.000  0.000  0.000  0.000  0.000  0.000  0.000  0.000  0.001  0.005  0.000  0.038
    2  0.000  0.000  0.000  0.308  0.000  0.000  0.000  0.001  0.000  0.000  0.000  0.000  0.000  0.000  0.000  0.000  0.309
    3  0.000  0.000  0.000  0.308  0.000  0.000  0.000  0.001  0.000  0.000  0.000  0.000  0.000  0.000  0.000  0.000  0.309
tot    0.000  0.000  0.000  0.648  0.000  0.000  0.000  0.001  0.001  0.000  0.000  0.000  0.000  0.001  0.005  0.000  0.656
```

The filled states of r²SCAN, per eV and atom, summed from VASP's projections with a Gaussian of standard deviation 0.15 eV, and the two spectra in barns per eV and atom, are below. Rows with next to no filled states are left out.

| Binding energy (eV) | Mg s | Mg p | Mg d | At s | At p | At d | At 1.5 keV | At 6 keV |
| --- | --- | --- | --- | --- | --- | --- | --- | --- |
| -0.4 | 0.000 | 0.000 | 0.000 | 0.000 | 0.001 | 0.000 | 25.6 | 1.89 |
| -0.2 | 0.000 | 0.001 | 0.000 | 0.000 | 0.037 | 0.000 | 104 | 7.7 |
| 0.0 | 0.000 | 0.005 | 0.003 | 0.000 | 0.227 | 0.000 | 277 | 20.5 |
| 0.2 | 0.000 | 0.009 | 0.011 | 0.001 | 0.531 | 0.001 | 523 | 38.6 |
| 0.4 | 0.000 | 0.013 | 0.021 | 0.001 | 0.836 | 0.002 | 759 | 55.9 |
| 0.6 | 0.002 | 0.018 | 0.025 | 0.002 | 0.970 | 0.003 | 901 | 66.3 |
| 0.8 | 0.003 | 0.026 | 0.022 | 0.003 | 0.978 | 0.004 | 922 | 67.7 |
| 1.0 | 0.005 | 0.032 | 0.017 | 0.003 | 0.870 | 0.004 | 842 | 61.6 |
| 1.2 | 0.006 | 0.034 | 0.010 | 0.002 | 0.675 | 0.004 | 714 | 52.1 |
| 1.4 | 0.005 | 0.037 | 0.005 | 0.003 | 0.540 | 0.003 | 618 | 44.9 |
| 1.6 | 0.008 | 0.045 | 0.005 | 0.004 | 0.594 | 0.004 | 563 | 40.8 |
| 1.8 | 0.006 | 0.039 | 0.004 | 0.004 | 0.488 | 0.003 | 489 | 35.4 |
| 2.0 | 0.004 | 0.029 | 0.004 | 0.003 | 0.357 | 0.002 | 393 | 28.4 |
| 2.2 | 0.004 | 0.024 | 0.003 | 0.002 | 0.283 | 0.002 | 316 | 22.9 |
| 2.4 | 0.005 | 0.023 | 0.002 | 0.002 | 0.249 | 0.002 | 279 | 20.2 |
| 2.6 | 0.003 | 0.024 | 0.002 | 0.002 | 0.246 | 0.002 | 283 | 20.5 |
| 2.8 | 0.005 | 0.033 | 0.002 | 0.004 | 0.312 | 0.002 | 322 | 23.1 |
| 3.0 | 0.027 | 0.031 | 0.002 | 0.009 | 0.340 | 0.002 | 381 | 26.9 |
| 3.2 | 0.093 | 0.017 | 0.002 | 0.019 | 0.393 | 0.003 | 436 | 30.1 |
| 3.4 | 0.138 | 0.006 | 0.002 | 0.019 | 0.434 | 0.004 | 429 | 29.2 |
| 3.6 | 0.092 | 0.002 | 0.002 | 0.008 | 0.284 | 0.003 | 320 | 21.6 |
| 3.8 | 0.033 | 0.000 | 0.001 | 0.002 | 0.102 | 0.001 | 168 | 11.3 |
| 4.0 | 0.005 | 0.000 | 0.000 | 0.000 | 0.016 | 0.000 | 59.9 | 4.03 |
| 4.2 | 0.000 | 0.000 | 0.000 | 0.000 | 0.001 | 0.000 | 14 | 0.94 |
| 13.4 | 0.000 | 0.000 | 0.000 | 0.009 | 0.000 | 0.000 | 168 | 13.1 |
| 13.6 | 0.000 | 0.001 | 0.001 | 0.249 | 0.000 | 0.000 | 603 | 47.1 |
| 13.8 | 0.001 | 0.005 | 0.004 | 1.471 | 0.001 | 0.000 | 1240 | 96.9 |
| 14.0 | 0.004 | 0.009 | 0.004 | 2.077 | 0.002 | 0.000 | 1510 | 118 |
| 14.2 | 0.006 | 0.004 | 0.001 | 1.067 | 0.001 | 0.000 | 1140 | 88.8 |
| 14.4 | 0.004 | 0.001 | 0.000 | 0.372 | 0.001 | 0.000 | 572 | 44.5 |
| 14.6 | 0.001 | 0.000 | 0.000 | 0.072 | 0.000 | 0.000 | 201 | 15.7 |
| 14.8 | 0.000 | 0.000 | 0.000 | 0.004 | 0.000 | 0.000 | 49.3 | 3.83 |
| 33.6 | 0.000 | 0.000 | 0.000 | 0.000 | 0.000 | 0.015 | 4110 | 175 |
| 33.8 | 0.000 | 0.000 | 0.000 | 0.000 | 0.000 | 0.938 | 14600 | 620 |
| 34.0 | 0.000 | 0.000 | 0.000 | 0.000 | 0.000 | 9.693 | 25200 | 1070 |

The peaks at 1.5 keV are below. A peak's place in LAK is the energy that has the same share of the electrons above it.

| Phase | Binding energy (eV) | In LAK (eV) | Height (b/eV per atom) | Made of |
| --- | --- | --- | --- | --- |
| MgAt2 | 0.7 ± <0.1 | 0.7 | 926 | At p 98% |
| MgAt2 | 3.3 ± <0.1 | 3.3 | 445 | At p 83% |
| MgAt2 | 14.0 ± 0.3 | 14.3 | 1510 | At s 100% |

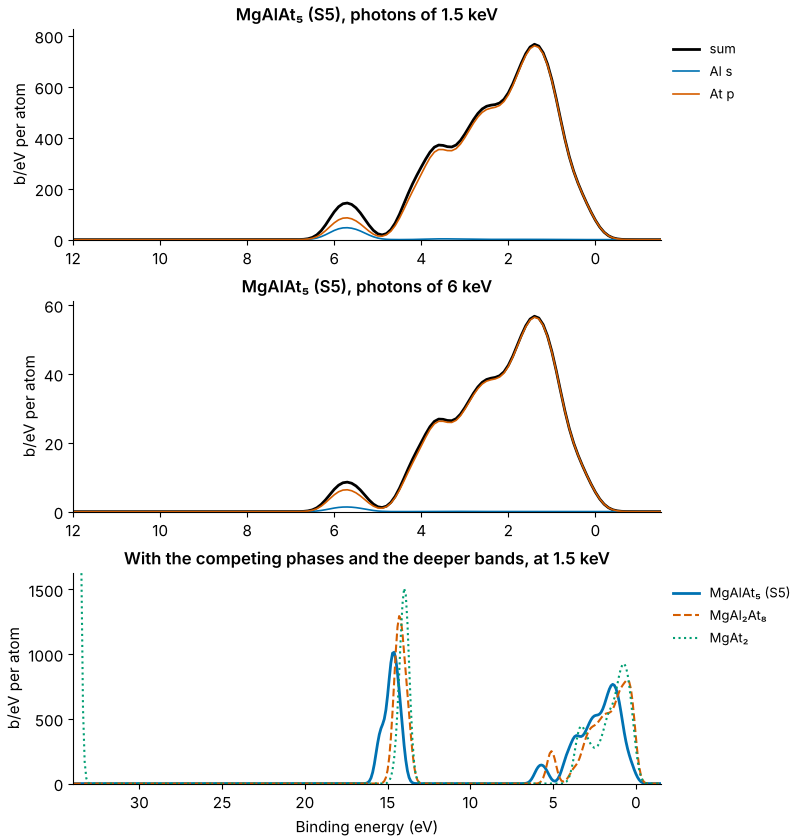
The valence photoemission of MgAlAt5 (S5) in r²SCAN without spin–orbit coupling, by orbital at two photon energies, and beside its competing phases. Each crystal's energies are counted from its own valence top, or Fermi level if it has no gap, and lines are drawn 0.6 eV wide. The first two panels are scaled to the upper band, so a deeper peak may run off them. In the third, a band that the limit of 34 eV cuts through runs off the top.

## Wall times

Each is the whole time from the start to the converged result. Like runs can differ several times over from one machine to another.

```
VASP, r²SCAN, valence states, MgAlAt5 (S5), 28 atoms, 500 eV, 4×3×2 k-points: 20.7 min on 16 virtual CPU cores (AMD EPYC)
VASP, LAK, valence states, MgAlAt5 (S5), 28 atoms, 500 eV, 4×3×2 k-points: 18.8 min on 16 virtual CPU cores (AMD EPYC)
VASP, r²SCAN, valence states, MgAl2At8, 22 atoms, 500 eV, 4×3×3 k-points: 19.6 min on 16 virtual CPU cores (Intel(R) Xeon(R) Processor @ 2.80GHz)
VASP, LAK, valence states, MgAl2At8, 22 atoms, 500 eV, 4×3×3 k-points: 17.7 min on 16 virtual CPU cores (AMD EPYC)
VASP, r²SCAN, valence states, MgAt2, 3 atoms, 500 eV, 8×8×4 k-points: 0.70 min on 16 virtual CPU cores (Intel(R) Xeon(R) Processor @ 2.80GHz)
VASP, LAK, valence states, MgAt2, 3 atoms, 500 eV, 8×8×4 k-points: 0.70 min on 16 virtual CPU cores (Intel(R) Xeon(R) Processor)
```
